# Inelastic neutron scattering: Si3SnHgSe9, polymorph S52

The nominal charges in Si3SnHgSe9 are Si +4, Sn +4, Hg +2 and Se -2.

The phonons here are calculated in the learned interatomic potential that was used for the structure search.

A neutron that creates a phonon loses that phonon's energy, so the scattering at each momentum transfer Q maps the spectrum. For one mode of angular frequency ω and eigenvector e, the strength is |Σ b·exp(−Q·U·Q/2)·(Q·e)/√m|²·(n + 1)·ħ/(2ω). Σ runs over the primitive cell's N atoms, b is the natural element's coherent scattering length in pymatgen's table, U the atom's mean square displacement, m its mass and n the mode's occupation. The dynamical matrix is taken at Q with the atoms' positions in its phases, so e already holds the phase factor through which the atoms interfere. S(Q, E) is the sum of the strengths in an energy bin, averaged over the directions of Q, and divided by N and by the bin's width. Modes under 0.1 THz are left out.

## Polymorph S52

The phonons are the learned potential's, from a supercell of 1512 atoms. In each of 40 shells of Q, 0.25 1/Å thick, 100 vectors were drawn at random. The table gives S(Q, E) in thousandths of fm² per meV and atom, averaged over ranges of Q in 1/Å. Empty rows are skipped. Below the optical modes the scattering comes from few of the vectors, and is the least sure. Warming fills the low modes, but its thermal factor also weakens every one-phonon line, so the warm spectrum can lie under the cold one at high energies.

| Energy (meV) | 20 K, Q 0 to 2 | 20 K, Q 2 to 4 | 20 K, Q 4 to 6 | 20 K, Q 6 to 8 | 20 K, Q 8 to 10 | 300 K, Q 2 to 10 |
| --- | --- | --- | --- | --- | --- | --- |
| 0.0 to 1.8 | 4.7 | 36.6 | 158.8 | 231.6 | 317.3 | 699.9 |
| 1.8 to 3.6 | 11.6 | 111.8 | 263.0 | 494.1 | 746.9 | 968.5 |
| 3.6 to 5.4 | 15.0 | 142.2 | 322.6 | 575.6 | 890.0 | 1010.0 |
| 5.4 to 7.2 | 12.7 | 118.5 | 273.9 | 486.1 | 745.4 | 728.3 |
| 7.2 to 9.0 | 8.0 | 71.0 | 170.6 | 315.4 | 482.7 | 392.1 |
| 9.0 to 10.9 | 5.8 | 54.3 | 131.2 | 240.7 | 365.1 | 268.1 |
| 10.9 to 12.7 | 4.6 | 42.8 | 100.6 | 189.4 | 294.7 | 193.6 |
| 12.7 to 14.5 | 3.3 | 35.8 | 82.6 | 152.4 | 237.4 | 144.4 |
| 14.5 to 16.3 | 2.8 | 26.0 | 63.4 | 117.4 | 185.7 | 104.5 |
| 16.3 to 18.1 | 3.5 | 32.0 | 82.1 | 149.9 | 231.9 | 122.5 |
| 18.1 to 19.9 | 0.0 | 0.0 | 0.0 | 0.0 | 0.0 | 0.0 |
| 19.9 to 21.7 | 1.1 | 10.2 | 23.8 | 44.5 | 73.1 | 34.5 |
| 21.7 to 23.5 | 1.3 | 8.5 | 21.7 | 40.6 | 64.0 | 26.4 |
| 23.5 to 25.3 | 2.0 | 12.3 | 35.0 | 60.2 | 93.4 | 37.8 |
| 25.3 to 27.1 | 1.9 | 9.3 | 27.5 | 51.2 | 78.1 | 29.4 |
| 27.1 to 29.0 | 2.1 | 10.3 | 30.4 | 53.9 | 84.0 | 32.1 |
| 29.0 to 30.8 | 2.7 | 12.7 | 35.3 | 68.5 | 100.3 | 38.8 |
| 30.8 to 32.6 | 1.0 | 4.4 | 11.7 | 25.9 | 36.1 | 12.6 |
| 32.6 to 34.4 | 0.0 | 0.2 | 0.4 | 0.7 | 1.0 | 0.4 |
| 41.6 to 43.4 | 0.2 | 0.6 | 1.9 | 3.7 | 5.3 | 1.9 |
| 43.4 to 45.2 | 0.6 | 2.6 | 8.5 | 14.8 | 21.1 | 7.8 |
| 47.1 to 48.9 | 0.0 | 0.0 | 0.0 | 0.0 | 0.1 | 0.0 |
| 48.9 to 50.7 | 0.7 | 3.9 | 11.4 | 20.6 | 30.9 | 10.7 |
| 50.7 to 52.5 | 1.2 | 4.5 | 15.4 | 26.3 | 37.9 | 13.3 |
| 52.5 to 54.3 | 0.6 | 2.4 | 8.0 | 14.3 | 19.1 | 7.0 |
| 54.3 to 56.1 | 0.6 | 2.6 | 8.0 | 13.7 | 20.3 | 7.1 |
| 56.1 to 57.9 | 0.5 | 1.9 | 6.1 | 10.8 | 15.3 | 5.2 |
| 57.9 to 59.7 | 0.7 | 3.0 | 9.5 | 17.6 | 23.9 | 8.0 |
| 59.7 to 61.5 | 0.4 | 1.5 | 4.7 | 8.9 | 12.1 | 4.1 |
| 61.5 to 63.3 | 0.1 | 0.3 | 1.0 | 1.6 | 2.5 | 0.8 |
| 63.3 to 65.2 | 0.0 | 0.1 | 0.4 | 0.8 | 1.1 | 0.4 |
| 65.2 to 67.0 | 0.0 | 0.1 | 0.3 | 0.6 | 0.6 | 0.2 |
| 67.0 to 68.8 | 0.0 | 0.1 | 0.3 | 0.5 | 0.7 | 0.2 |
| 68.8 to 70.6 | 0.0 | 0.0 | 0.0 | 0.0 | 0.1 | 0.0 |

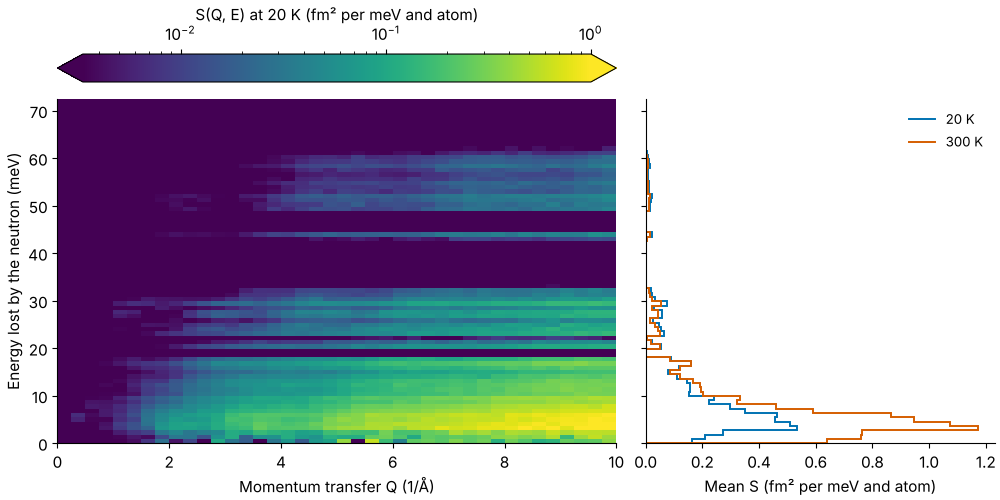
The coherent one-phonon scattering by a powder of S52 at 20 K (left, on a logarithmic scale), and its mean over Q from 2 to 10 1/Å at two temperatures (right). The speckle comes from sampling 100 vectors in each shell of Q.

These are the peaks of the mean spectrum at 20 K. A peak is a bin, 0.90 meV wide, that stands over three combined standard errors above the dip between it and any higher one. The search starts after the first bin that lies wholly above 0.1 THz, and at most the ten highest are listed.

| Energy (meV) | THz | S (fm² per meV and atom) | Standard error of S over ten batches of directions |
| --- | --- | --- | --- |
| 3.2 | 0.77 | 0.5336 | ±0.0096 |
| 9.5 | 2.30 | 0.2421 | ±0.0024 |
| 16.7 | 4.05 | 0.1582 | ±0.0016 |
| 20.4 | 4.92 | 0.0528 | ±0.0009 |
| 23.1 | 5.58 | 0.0635 | ±0.0011 |
| 27.6 | 6.67 | 0.0593 | ±0.0009 |
| 29.4 | 7.11 | 0.0748 | ±0.0009 |
| 43.9 | 10.61 | 0.0236 | ±0.0008 |
| 52.0 | 12.58 | 0.0226 | ±0.0004 |
| 58.4 | 14.11 | 0.0159 | ±0.0003 |

## Limits

As a test, six supercells were drawn from the harmonic phonons' own distribution of displacements, with zero-point motion. This is the rms force that the harmonic constants miss in them, as a share of the whole, at the first of 100, 300 and 600 K where it passes 40%. The test's supercell is smaller than the phonons', and has harmonic constants of its own. A large share need not shift an element's mean frequency much.

| T (K) | All atoms of S52 | Si | Se | Sn | Hg |
| --- | --- | --- | --- | --- | --- |
| 300 | 24% | 21% | 24% | 21% | 51% |

The bars cover the sampling alone. Incoherent scattering, absorption, scattering by several phonons and the modes' widths are left out, as is which Q and E an instrument can reach. With the force constants interpolated between the supercell's own wave vectors, S52 has imaginary modes down to 0.33i THz, which are left out of any sum that meets them. At q = (1/3, −1/6, 0) in the conventional cell's reciprocal axes, interpolation gives 0.33i THz, and a supercell that holds that wave vector gives 0.62 THz. So that mode is an artefact of the interpolation. False softness tends to overstate the atoms' thermal motion, and makes other values that hang on the lowest modes less sure. For Hg in S52 51% of the rms force isn't harmonic at 300 K, so that element's motion is rough from there. No separate long-range electric term is added to the phonons, so the splitting of longitudinal from transverse optical modes is missing at Γ and rough near it. Neutrons are strongly absorbed by natural Hg, and that absorption is left out.
